# The melt: density, structure, diffusion, conductivity and viscosity: LiInAgAuI6, polymorph F1

The nominal charges in LiInAgAuI6 are Li +1, In +3, Ag +1, Au +1 and I -1.

Classical molecular dynamics of the melt in a learned interatomic potential, with diffusion from mean squared displacements and viscosity from the Green–Kubo relation. A melt has no memory of a polymorph, so this holds for the composition. The box holds 240 atoms for 82 ps, so the melt cannot part into two liquids or lose a gas as a real one might, and diffusion in so small a box is somewhat too slow. The nuclei are classical, and the potential has no explicit electrons.

A box of 240 atoms was melted at 1240 K and drawn out into a cube. Copies were run at 1.05, 1.2 and 1.35 times 680 K, a working value that was set from the runs on polymorph F1 and is not a melting point. Each settled for 12 ps and was measured for 20 ps at zero pressure, and then ran for 50 ps at its mean volume with a weak thermostat. The time step was 2 fs.

A run is left out if it swelled to over 2.5 times the volume of the crystal at rest, as when something boils off, or if its volume drifted steadily by over 6% from the first three tenths of the measured stretch to the last three. So is any run hotter than one that swelled.

| T (K) | Volume over the crystal's | Drift (%) | Kept |
| --- | --- | --- | --- |
| 710 | 1.25 ± 0.02 | 3.5 | yes |
| 820 | 1.29 ± 0.01 | 2.3 | yes |
| 920 | 1.33 ± 0.02 | -3.6 | yes |

At 710 and 920 K the volume still changed by over 3%, so the values there are rough.

## Density and heat capacity

The enthalpy is measured from the crystal at rest, whose volume is 36.04 Å³ per atom. Errors are from five blocks, and are doubled, since a melt's blocks are correlated. The density is 1.66054 × 118.802/V, where 118.802 is the mean atomic mass.

| T set (K) | T found (K) | Enthalpy (meV/atom) | V (Å³/atom) | Density (g/cm³) |
| --- | --- | --- | --- | --- |
| 710 | 712 | 270.6 ± 3.6 | 45.12 ± 0.69 | 4.372 ± 0.066 |
| 820 | 827 | 310.9 ± 4.2 | 46.42 ± 0.51 | 4.250 ± 0.047 |
| 920 | 920 | 339.1 ± 8.1 | 47.89 ± 0.54 | 4.119 ± 0.047 |

A melt that is still settling, or boiling, shows a drift. These are successive tenths of each measured stretch, as the enthalpy and V.

| Tenth | 710 K | 820 K | 920 K |
| --- | --- | --- | --- |
| 1 | 275.0, 45.02 | 310.7, 45.96 | 353.5, 47.96 |
| 2 | 259.8, 44.25 | 309.9, 46.53 | 344.9, 49.20 |
| 3 | 264.2, 43.88 | 302.8, 45.79 | 342.7, 48.76 |
| 4 | 266.9, 44.43 | 303.7, 45.91 | 350.9, 47.93 |
| 5 | 276.3, 45.54 | 304.9, 46.14 | 342.1, 47.20 |
| 6 | 267.8, 45.30 | 325.7, 45.75 | 330.6, 48.31 |
| 7 | 271.7, 44.97 | 320.7, 46.69 | 326.1, 48.86 |
| 8 | 273.2, 45.52 | 304.8, 47.25 | 327.7, 46.63 |
| 9 | 274.2, 45.55 | 316.4, 47.15 | 336.1, 46.53 |
| 10 | 276.7, 46.77 | 309.7, 47.00 | 336.4, 47.51 |

A straight line's slope is Σ (T − T̄) y / Σ (T − T̄)², with the temperatures found, and its error is from the points' errors or their scatter, whichever is larger. With y = ln V the expansion is 6.18/21713 = 284 ± 92 × 10⁻⁶/K, and with y the enthalpy the heat capacity is 7173/21713 = 0.3303 meV/K per atom, or 3.83 ± 0.48 k.

## Structure

g(r) is the density of one element's atoms at a distance r from another's, over their mean density. It was gathered in steps of 0.05 Å, and is printed in steps of 0.1 Å from the first that isn't empty.

At 710 K:

| r (Å) | Li–Li | Li–Ag | Li–In | Li–I | Li–Au | Ag–Ag | Ag–In | Ag–I | Ag–Au | In–In | In–I | In–Au | I–I | I–Au | Au–Au |
| --- | --- | --- | --- | --- | --- | --- | --- | --- | --- | --- | --- | --- | --- | --- | --- |
| 2.15 | 0 | 0 | 0 | 0 | 0.03 | 0 | 0 | 0 | 0 | 0 | 0 | 0 | 0 | 0 | 0 |
| 2.25 | 0 | 0 | 0 | 0.02 | 0 | 0 | 0 | 0 | 0 | 0 | 0 | 0 | 0 | 0 | 0 |
| 2.35 | 0 | 0 | 0 | 0.19 | 0.15 | 0 | 0 | 0.01 | 0 | 0 | 0 | 0 | 0 | 0.13 | 0 |
| 2.45 | 0 | 0.04 | 0 | 1.09 | 0.14 | 0.04 | 0 | 0.19 | 0.08 | 0 | 0.16 | 0.04 | 0 | 2.54 | 0.12 |
| 2.55 | 0 | 0.02 | 0 | 2.64 | 0.77 | 0.11 | 0 | 1.20 | 0.58 | 0 | 2.73 | 0.11 | 0 | 6.95 | 0.33 |
| 2.65 | 0 | 0.07 | 0 | 3.79 | 1.19 | 0.61 | 0 | 3.37 | 1.96 | 0 | 9.38 | 0.17 | 0 | 5.60 | 1.12 |
| 2.75 | 0.03 | 0.17 | 0.02 | 4.54 | 1.15 | 0.88 | 0.02 | 4.90 | 3.85 | 0 | 10.26 | 0.20 | 0 | 2.05 | 2.72 |
| 2.85 | 0 | 0.31 | 0.03 | 4.04 | 1.49 | 1.06 | 0.07 | 4.67 | 5.20 | 0 | 5.79 | 0.13 | 0 | 0.64 | 2.91 |
| 2.95 | 0.11 | 0.34 | 0.08 | 2.98 | 1.47 | 1.18 | 0.08 | 3.44 | 5.15 | 0 | 2.16 | 0.15 | 0 | 0.38 | 3.85 |
| 3.05 | 0.21 | 0.66 | 0.24 | 2.39 | 1.49 | 1.44 | 0.12 | 2.38 | 4.29 | 0 | 0.73 | 0.10 | 0 | 0.36 | 2.94 |
| 3.15 | 0.31 | 0.80 | 0.34 | 1.67 | 1.51 | 1.25 | 0.27 | 1.77 | 3.81 | 0 | 0.27 | 0.16 | 0 | 0.38 | 2.12 |
| 3.25 | 0.36 | 0.76 | 0.50 | 1.26 | 1.32 | 1.38 | 0.37 | 1.22 | 3.01 | 0 | 0.14 | 0.24 | 0.01 | 0.55 | 1.66 |
| 3.35 | 0.60 | 1.29 | 0.78 | 0.97 | 1.75 | 1.36 | 0.29 | 0.91 | 2.54 | 0.02 | 0.06 | 0.26 | 0.03 | 0.62 | 1.41 |
| 3.45 | 0.56 | 0.97 | 0.90 | 0.79 | 1.57 | 1.51 | 0.56 | 0.78 | 2.49 | 0 | 0.07 | 0.31 | 0.10 | 0.69 | 1.22 |
| 3.55 | 0.46 | 1.09 | 1.31 | 0.69 | 1.57 | 1.25 | 0.65 | 0.69 | 2.13 | 0 | 0.06 | 0.23 | 0.25 | 0.77 | 1.12 |
| 3.65 | 0.57 | 1.06 | 1.59 | 0.63 | 1.63 | 1.80 | 0.76 | 0.65 | 1.85 | 0.04 | 0.09 | 0.20 | 0.43 | 0.91 | 1.19 |
| 3.75 | 0.99 | 1.17 | 1.65 | 0.58 | 1.90 | 1.72 | 0.97 | 0.59 | 2.14 | 0.14 | 0.12 | 0.43 | 0.75 | 1.06 | 1.21 |
| 3.85 | 1.12 | 1.41 | 1.52 | 0.49 | 1.57 | 1.23 | 1.11 | 0.57 | 1.91 | 0.16 | 0.14 | 0.28 | 1.08 | 1.05 | 1.09 |
| 3.95 | 1.00 | 1.34 | 1.69 | 0.51 | 1.64 | 1.65 | 1.23 | 0.62 | 1.91 | 0.21 | 0.22 | 0.44 | 1.46 | 1.06 | 1.14 |
| 4.05 | 1.23 | 1.24 | 1.52 | 0.55 | 1.77 | 1.40 | 1.21 | 0.62 | 1.75 | 0.26 | 0.26 | 0.39 | 1.83 | 1.11 | 1.21 |
| 4.15 | 1.42 | 1.57 | 1.55 | 0.51 | 1.43 | 1.37 | 1.15 | 0.60 | 1.76 | 0.42 | 0.31 | 0.38 | 2.10 | 1.05 | 1.44 |
| 4.25 | 1.26 | 1.36 | 1.60 | 0.56 | 1.53 | 1.16 | 1.04 | 0.62 | 1.60 | 0.64 | 0.37 | 0.40 | 2.27 | 1.03 | 1.26 |
| 4.35 | 1.31 | 1.46 | 1.61 | 0.60 | 1.30 | 1.28 | 1.06 | 0.70 | 1.57 | 0.61 | 0.44 | 0.39 | 2.41 | 0.99 | 1.05 |
| 4.45 | 1.34 | 1.40 | 1.36 | 0.58 | 1.39 | 1.55 | 1.14 | 0.70 | 1.52 | 0.74 | 0.49 | 0.39 | 2.38 | 0.93 | 1.17 |
| 4.55 | 1.45 | 1.31 | 1.43 | 0.66 | 1.15 | 1.23 | 1.15 | 0.74 | 1.31 | 0.72 | 0.57 | 0.40 | 2.20 | 0.93 | 0.90 |
| 4.65 | 1.33 | 1.19 | 1.52 | 0.64 | 1.11 | 1.35 | 1.06 | 0.75 | 1.34 | 0.88 | 0.66 | 0.58 | 2.05 | 0.93 | 1.03 |
| 4.75 | 1.34 | 1.32 | 1.30 | 0.69 | 1.20 | 1.53 | 0.89 | 0.87 | 1.17 | 0.83 | 0.72 | 0.49 | 1.83 | 0.88 | 0.92 |
| 4.85 | 1.26 | 1.35 | 1.19 | 0.77 | 1.06 | 1.30 | 0.88 | 0.80 | 1.16 | 0.45 | 0.75 | 0.54 | 1.59 | 0.87 | 1.23 |
| 4.95 | 1.27 | 1.26 | 1.04 | 0.85 | 1.00 | 1.30 | 0.83 | 0.82 | 1.17 | 0.53 | 0.87 | 0.42 | 1.42 | 0.88 | 0.86 |
| 5.05 | 1.22 | 1.19 | 0.96 | 0.81 | 0.95 | 1.13 | 0.67 | 0.88 | 1.01 | 0.49 | 0.87 | 0.48 | 1.38 | 0.89 | 0.90 |
| 5.15 | 1.16 | 1.34 | 0.73 | 0.83 | 0.87 | 1.08 | 0.55 | 0.89 | 1.18 | 0.47 | 0.89 | 0.54 | 1.22 | 0.89 | 1.19 |
| 5.25 | 1.06 | 1.24 | 0.75 | 0.89 | 0.83 | 1.27 | 0.48 | 0.88 | 1.23 | 0.39 | 0.97 | 0.56 | 1.05 | 0.92 | 1.09 |
| 5.35 | 1.00 | 1.17 | 0.72 | 0.93 | 1.02 | 1.15 | 0.58 | 0.95 | 1.18 | 0.51 | 0.96 | 0.67 | 0.84 | 0.98 | 1.19 |
| 5.45 | 0.99 | 1.08 | 0.62 | 1.00 | 0.98 | 1.09 | 0.51 | 0.98 | 1.11 | 0.46 | 1.03 | 0.68 | 0.76 | 0.97 | 1.34 |
| 5.55 | 1.13 | 1.03 | 0.58 | 0.99 | 0.93 | 1.01 | 0.53 | 0.95 | 1.19 | 0.61 | 1.04 | 0.63 | 0.72 | 1.00 | 1.37 |
| 5.65 | 1.19 | 1.06 | 0.59 | 1.03 | 0.90 | 1.07 | 0.51 | 0.99 | 1.14 | 0.68 | 1.07 | 0.77 | 0.63 | 1.02 | 1.38 |
| 5.75 | 0.90 | 0.99 | 0.58 | 1.12 | 1.08 | 0.92 | 0.55 | 1.02 | 1.27 | 0.73 | 1.09 | 0.84 | 0.61 | 1.10 | 1.64 |
| 5.85 | 0.74 | 0.99 | 0.55 | 1.11 | 0.99 | 1.00 | 0.51 | 1.09 | 1.28 | 0.78 | 1.14 | 0.73 | 0.58 | 1.10 | 1.61 |
| 5.95 | 0.90 | 0.99 | 0.66 | 1.09 | 1.04 | 1.26 | 0.52 | 1.05 | 1.23 | 1.07 | 1.16 | 0.90 | 0.56 | 1.14 | 1.74 |

At 820 K:

| r (Å) | Li–Li | Li–Ag | Li–In | Li–I | Li–Au | Ag–Ag | Ag–In | Ag–I | Ag–Au | In–In | In–I | In–Au | I–I | I–Au | Au–Au |
| --- | --- | --- | --- | --- | --- | --- | --- | --- | --- | --- | --- | --- | --- | --- | --- |
| 2.25 | 0 | 0 | 0 | 0.04 | 0.05 | 0 | 0 | 0 | 0 | 0 | 0 | 0 | 0 | 0 | 0 |
| 2.35 | 0 | 0 | 0 | 0.35 | 0.15 | 0 | 0 | 0 | 0 | 0 | 0 | 0 | 0 | 0.23 | 0 |
| 2.45 | 0 | 0.02 | 0 | 1.34 | 0.29 | 0 | 0.02 | 0.22 | 0.08 | 0 | 0.26 | 0.02 | 0 | 2.60 | 0 |
| 2.55 | 0.04 | 0.06 | 0 | 2.77 | 0.43 | 0.15 | 0 | 1.62 | 0.43 | 0 | 3.36 | 0.04 | 0 | 6.59 | 0.53 |
| 2.65 | 0.04 | 0.12 | 0 | 3.64 | 1.11 | 0.35 | 0.02 | 3.59 | 1.94 | 0 | 8.86 | 0.09 | 0 | 5.40 | 2.20 |
| 2.75 | 0.16 | 0.10 | 0.03 | 4.07 | 1.14 | 0.91 | 0.05 | 4.83 | 3.52 | 0 | 9.82 | 0.11 | 0 | 2.45 | 4.08 |
| 2.85 | 0.15 | 0.24 | 0.02 | 3.76 | 1.45 | 1.24 | 0.09 | 4.24 | 4.86 | 0 | 6.02 | 0.24 | 0 | 1.00 | 4.96 |
| 2.95 | 0.26 | 0.41 | 0.09 | 2.81 | 1.26 | 2.07 | 0.10 | 3.25 | 4.94 | 0 | 2.57 | 0.15 | 0 | 0.56 | 4.02 |
| 3.05 | 0.39 | 0.61 | 0.20 | 2.36 | 1.23 | 1.35 | 0.20 | 2.22 | 3.92 | 0 | 0.92 | 0.22 | 0 | 0.44 | 3.52 |
| 3.15 | 0.47 | 0.71 | 0.30 | 1.72 | 1.30 | 1.51 | 0.28 | 1.72 | 3.50 | 0 | 0.34 | 0.24 | 0 | 0.45 | 2.85 |
| 3.25 | 0.44 | 0.64 | 0.56 | 1.29 | 0.97 | 1.49 | 0.48 | 1.28 | 2.75 | 0 | 0.17 | 0.13 | 0.01 | 0.49 | 2.40 |
| 3.35 | 0.57 | 0.79 | 0.62 | 1.08 | 1.45 | 1.47 | 0.58 | 0.99 | 2.46 | 0 | 0.12 | 0.20 | 0.05 | 0.61 | 1.75 |
| 3.45 | 0.99 | 1.09 | 0.98 | 0.79 | 1.57 | 1.20 | 0.57 | 0.78 | 2.02 | 0 | 0.09 | 0.32 | 0.13 | 0.64 | 1.81 |
| 3.55 | 0.84 | 1.18 | 1.25 | 0.78 | 1.42 | 1.46 | 0.91 | 0.75 | 2.13 | 0.04 | 0.11 | 0.39 | 0.27 | 0.73 | 1.55 |
| 3.65 | 1.16 | 1.19 | 1.44 | 0.69 | 1.21 | 1.31 | 1.01 | 0.70 | 1.71 | 0.04 | 0.10 | 0.50 | 0.51 | 0.74 | 1.79 |
| 3.75 | 1.19 | 1.19 | 1.56 | 0.60 | 1.46 | 1.59 | 1.11 | 0.65 | 1.92 | 0.07 | 0.12 | 0.36 | 0.80 | 0.93 | 1.93 |
| 3.85 | 0.98 | 1.29 | 1.40 | 0.54 | 1.32 | 1.23 | 1.37 | 0.56 | 1.76 | 0.15 | 0.14 | 0.37 | 1.11 | 0.95 | 1.43 |
| 3.95 | 1.01 | 1.22 | 1.56 | 0.59 | 1.18 | 1.22 | 1.31 | 0.66 | 1.70 | 0.22 | 0.23 | 0.32 | 1.45 | 1.00 | 1.99 |
| 4.05 | 1.20 | 1.19 | 1.44 | 0.57 | 1.35 | 1.46 | 1.31 | 0.63 | 1.47 | 0.17 | 0.23 | 0.54 | 1.80 | 0.98 | 1.61 |
| 4.15 | 1.19 | 1.22 | 1.75 | 0.55 | 1.22 | 1.04 | 1.18 | 0.69 | 1.47 | 0.36 | 0.27 | 0.48 | 2.00 | 1.00 | 1.31 |
| 4.25 | 1.15 | 1.28 | 1.60 | 0.57 | 1.32 | 1.42 | 1.25 | 0.67 | 1.25 | 0.44 | 0.35 | 0.49 | 2.20 | 0.98 | 1.54 |
| 4.35 | 1.30 | 1.33 | 1.69 | 0.62 | 1.11 | 1.13 | 1.13 | 0.72 | 1.36 | 0.49 | 0.39 | 0.38 | 2.26 | 0.95 | 1.29 |
| 4.45 | 1.33 | 1.44 | 1.67 | 0.64 | 1.14 | 1.48 | 1.14 | 0.72 | 1.26 | 0.46 | 0.44 | 0.39 | 2.19 | 0.94 | 1.23 |
| 4.55 | 1.32 | 1.29 | 1.61 | 0.66 | 0.96 | 1.18 | 1.15 | 0.75 | 1.25 | 0.48 | 0.51 | 0.42 | 2.14 | 1.01 | 1.37 |
| 4.65 | 1.24 | 1.21 | 1.62 | 0.68 | 1.16 | 1.09 | 1.25 | 0.76 | 1.12 | 0.64 | 0.54 | 0.42 | 1.94 | 0.97 | 1.18 |
| 4.75 | 1.33 | 1.17 | 1.30 | 0.72 | 0.94 | 1.17 | 0.98 | 0.76 | 0.90 | 0.51 | 0.68 | 0.35 | 1.79 | 0.93 | 1.21 |
| 4.85 | 1.22 | 1.08 | 1.21 | 0.77 | 1.02 | 1.00 | 1.04 | 0.84 | 0.92 | 0.57 | 0.74 | 0.41 | 1.61 | 0.99 | 1.29 |
| 4.95 | 1.17 | 1.16 | 1.17 | 0.78 | 0.98 | 1.25 | 0.92 | 0.86 | 1.08 | 0.37 | 0.76 | 0.40 | 1.45 | 0.91 | 1.16 |
| 5.05 | 1.35 | 1.05 | 1.03 | 0.81 | 0.87 | 0.98 | 0.83 | 0.87 | 1.06 | 0.32 | 0.86 | 0.52 | 1.41 | 0.89 | 1.21 |
| 5.15 | 1.17 | 1.03 | 0.99 | 0.85 | 0.90 | 1.05 | 0.67 | 0.88 | 1.09 | 0.47 | 0.89 | 0.53 | 1.27 | 0.93 | 1.11 |
| 5.25 | 1.05 | 1.17 | 0.97 | 0.90 | 0.83 | 1.06 | 0.76 | 0.91 | 1.04 | 0.38 | 0.92 | 0.58 | 1.05 | 0.97 | 1.18 |
| 5.35 | 1.04 | 1.09 | 0.80 | 0.95 | 0.89 | 1.08 | 0.66 | 0.95 | 0.88 | 0.44 | 0.93 | 0.55 | 0.90 | 0.97 | 1.29 |
| 5.45 | 1.07 | 1.14 | 0.81 | 0.95 | 0.87 | 0.95 | 0.65 | 0.95 | 0.98 | 0.41 | 1.05 | 0.63 | 0.82 | 1.00 | 1.39 |
| 5.55 | 1.05 | 0.98 | 0.74 | 1.02 | 0.87 | 1.00 | 0.54 | 0.97 | 0.97 | 0.49 | 1.09 | 0.65 | 0.73 | 1.04 | 1.39 |
| 5.65 | 0.85 | 0.89 | 0.74 | 1.00 | 0.87 | 0.88 | 0.66 | 0.98 | 1.12 | 0.60 | 1.12 | 0.82 | 0.67 | 0.97 | 1.36 |
| 5.75 | 1.15 | 0.96 | 0.70 | 1.09 | 0.87 | 0.96 | 0.62 | 1.02 | 1.08 | 0.49 | 1.14 | 0.78 | 0.64 | 1.05 | 1.51 |
| 5.85 | 0.86 | 0.91 | 0.73 | 1.09 | 1.02 | 0.96 | 0.56 | 1.05 | 1.09 | 0.72 | 1.17 | 0.74 | 0.63 | 1.07 | 1.38 |
| 5.95 | 0.87 | 0.81 | 0.65 | 1.10 | 0.97 | 0.96 | 0.65 | 1.04 | 1.15 | 0.70 | 1.27 | 0.86 | 0.59 | 1.10 | 1.34 |

At 920 K:

| r (Å) | Li–Li | Li–Ag | Li–In | Li–I | Li–Au | Ag–Ag | Ag–In | Ag–I | Ag–Au | In–In | In–I | In–Au | I–I | I–Au | Au–Au |
| --- | --- | --- | --- | --- | --- | --- | --- | --- | --- | --- | --- | --- | --- | --- | --- |
| 2.15 | 0 | 0 | 0 | 0 | 0.03 | 0 | 0 | 0 | 0 | 0 | 0 | 0 | 0 | 0 | 0 |
| 2.25 | 0 | 0 | 0 | 0.06 | 0.05 | 0 | 0 | 0 | 0 | 0 | 0 | 0 | 0 | 0 | 0 |
| 2.35 | 0 | 0 | 0 | 0.49 | 0.18 | 0 | 0 | 0.03 | 0.05 | 0 | 0 | 0 | 0 | 0.24 | 0 |
| 2.45 | 0.04 | 0 | 0 | 1.43 | 0.44 | 0.13 | 0 | 0.37 | 0.11 | 0 | 0.38 | 0 | 0 | 3.04 | 0 |
| 2.55 | 0.08 | 0.10 | 0 | 2.83 | 1.05 | 0.27 | 0.02 | 1.75 | 0.91 | 0 | 3.24 | 0.18 | 0 | 6.47 | 0.93 |
| 2.65 | 0 | 0.05 | 0.04 | 3.70 | 0.88 | 0.72 | 0 | 3.86 | 1.85 | 0 | 8.92 | 0.25 | 0 | 5.32 | 1.66 |
| 2.75 | 0.07 | 0.23 | 0.02 | 3.87 | 1.21 | 1.07 | 0.02 | 4.80 | 3.30 | 0 | 10.02 | 0.27 | 0 | 2.59 | 3.32 |
| 2.85 | 0.19 | 0.35 | 0.02 | 3.40 | 1.42 | 1.22 | 0.09 | 4.11 | 3.81 | 0 | 6.32 | 0.31 | 0 | 1.13 | 3.75 |
| 2.95 | 0.23 | 0.37 | 0.13 | 2.80 | 1.37 | 1.84 | 0.22 | 3.22 | 3.46 | 0 | 2.78 | 0.45 | 0 | 0.64 | 3.48 |
| 3.05 | 0.27 | 0.53 | 0.19 | 2.20 | 1.21 | 1.53 | 0.25 | 2.31 | 3.44 | 0 | 0.97 | 0.41 | 0 | 0.49 | 3.11 |
| 3.15 | 0.56 | 0.67 | 0.38 | 1.72 | 1.35 | 1.62 | 0.26 | 1.67 | 2.74 | 0 | 0.39 | 0.39 | 0.01 | 0.41 | 2.36 |
| 3.25 | 0.68 | 0.65 | 0.47 | 1.28 | 1.24 | 1.25 | 0.35 | 1.15 | 2.29 | 0 | 0.21 | 0.51 | 0.02 | 0.57 | 2.12 |
| 3.35 | 0.43 | 0.80 | 0.92 | 1.09 | 1.05 | 1.58 | 0.59 | 0.90 | 1.98 | 0 | 0.10 | 0.37 | 0.06 | 0.59 | 1.77 |
| 3.45 | 0.73 | 0.85 | 0.98 | 0.97 | 1.24 | 1.41 | 0.59 | 0.78 | 1.64 | 0 | 0.08 | 0.33 | 0.14 | 0.67 | 1.66 |
| 3.55 | 0.86 | 1.16 | 1.27 | 0.85 | 1.13 | 1.33 | 0.72 | 0.70 | 1.74 | 0 | 0.08 | 0.46 | 0.31 | 0.73 | 1.63 |
| 3.65 | 0.82 | 1.23 | 1.44 | 0.77 | 1.28 | 1.70 | 1.10 | 0.67 | 1.84 | 0 | 0.07 | 0.63 | 0.55 | 0.76 | 1.41 |
| 3.75 | 0.88 | 1.03 | 1.70 | 0.66 | 1.34 | 1.39 | 1.17 | 0.65 | 1.59 | 0 | 0.16 | 0.55 | 0.83 | 0.86 | 1.33 |
| 3.85 | 0.96 | 0.85 | 1.50 | 0.65 | 1.21 | 1.31 | 1.24 | 0.66 | 1.35 | 0 | 0.14 | 0.76 | 1.10 | 0.93 | 1.65 |
| 3.95 | 1.32 | 1.14 | 1.71 | 0.63 | 1.21 | 1.55 | 1.29 | 0.67 | 1.25 | 0 | 0.18 | 0.74 | 1.41 | 0.92 | 1.33 |
| 4.05 | 1.04 | 1.30 | 1.72 | 0.60 | 1.15 | 1.56 | 1.38 | 0.67 | 1.29 | 0.06 | 0.24 | 0.78 | 1.74 | 0.93 | 1.27 |
| 4.15 | 0.93 | 1.34 | 1.72 | 0.59 | 1.00 | 1.22 | 1.26 | 0.66 | 1.30 | 0.06 | 0.30 | 0.61 | 1.99 | 0.93 | 1.37 |
| 4.25 | 1.18 | 1.07 | 1.79 | 0.59 | 0.97 | 1.22 | 1.43 | 0.67 | 1.29 | 0.06 | 0.32 | 0.76 | 2.07 | 0.98 | 1.41 |
| 4.35 | 1.27 | 1.20 | 1.64 | 0.60 | 1.30 | 1.20 | 1.28 | 0.71 | 1.26 | 0.15 | 0.38 | 0.42 | 2.18 | 0.90 | 0.76 |
| 4.45 | 1.13 | 1.25 | 1.70 | 0.69 | 0.93 | 1.25 | 1.34 | 0.74 | 1.20 | 0.12 | 0.45 | 0.55 | 2.11 | 0.85 | 1.05 |
| 4.55 | 1.10 | 1.28 | 1.74 | 0.70 | 1.06 | 1.40 | 1.18 | 0.76 | 1.15 | 0.16 | 0.50 | 0.58 | 2.07 | 0.91 | 0.99 |
| 4.65 | 0.92 | 1.28 | 1.51 | 0.67 | 0.90 | 1.09 | 1.16 | 0.76 | 0.99 | 0.18 | 0.57 | 0.64 | 1.92 | 0.92 | 0.91 |
| 4.75 | 1.30 | 1.27 | 1.52 | 0.74 | 0.86 | 1.24 | 1.06 | 0.79 | 0.96 | 0.16 | 0.61 | 0.54 | 1.71 | 0.92 | 0.86 |
| 4.85 | 1.16 | 1.18 | 1.42 | 0.73 | 0.90 | 1.01 | 1.00 | 0.82 | 0.95 | 0.19 | 0.67 | 0.61 | 1.60 | 0.95 | 0.91 |
| 4.95 | 1.09 | 1.21 | 1.30 | 0.78 | 0.89 | 0.99 | 0.92 | 0.84 | 0.96 | 0.19 | 0.76 | 0.56 | 1.50 | 0.94 | 0.87 |
| 5.05 | 1.37 | 1.09 | 1.21 | 0.79 | 0.93 | 1.14 | 0.87 | 0.82 | 1.02 | 0.27 | 0.79 | 0.62 | 1.44 | 0.94 | 0.96 |
| 5.15 | 1.21 | 1.13 | 1.16 | 0.92 | 0.83 | 1.06 | 0.90 | 0.91 | 0.94 | 0.29 | 0.86 | 0.75 | 1.25 | 0.94 | 0.92 |
| 5.25 | 1.18 | 1.13 | 0.99 | 0.94 | 0.84 | 0.94 | 0.77 | 0.86 | 0.90 | 0.29 | 0.90 | 0.77 | 1.09 | 0.96 | 0.95 |
| 5.35 | 0.91 | 1.03 | 0.88 | 0.94 | 0.88 | 0.90 | 0.77 | 0.94 | 0.99 | 0.38 | 0.91 | 0.68 | 0.99 | 1.00 | 1.06 |
| 5.45 | 1.02 | 1.18 | 0.89 | 1.00 | 0.86 | 0.83 | 0.73 | 0.88 | 1.06 | 0.37 | 0.97 | 0.70 | 0.83 | 1.02 | 1.21 |
| 5.55 | 1.03 | 0.92 | 0.75 | 1.03 | 0.80 | 0.90 | 0.75 | 0.96 | 1.04 | 0.48 | 1.02 | 0.81 | 0.76 | 1.00 | 1.20 |
| 5.65 | 0.81 | 1.02 | 0.74 | 1.00 | 0.87 | 1.04 | 0.68 | 1.00 | 1.01 | 0.47 | 1.07 | 0.85 | 0.70 | 1.02 | 1.03 |
| 5.75 | 0.92 | 0.90 | 0.81 | 1.04 | 0.85 | 0.93 | 0.66 | 1.04 | 1.04 | 0.59 | 1.15 | 0.88 | 0.67 | 1.05 | 1.04 |
| 5.85 | 0.82 | 0.93 | 0.69 | 1.11 | 0.95 | 0.75 | 0.73 | 1.06 | 1.04 | 0.62 | 1.18 | 1.00 | 0.67 | 1.07 | 1.08 |
| 5.95 | 0.85 | 0.93 | 0.76 | 1.10 | 0.92 | 0.84 | 0.74 | 1.04 | 1.00 | 0.67 | 1.21 | 0.89 | 0.64 | 1.08 | 1.26 |

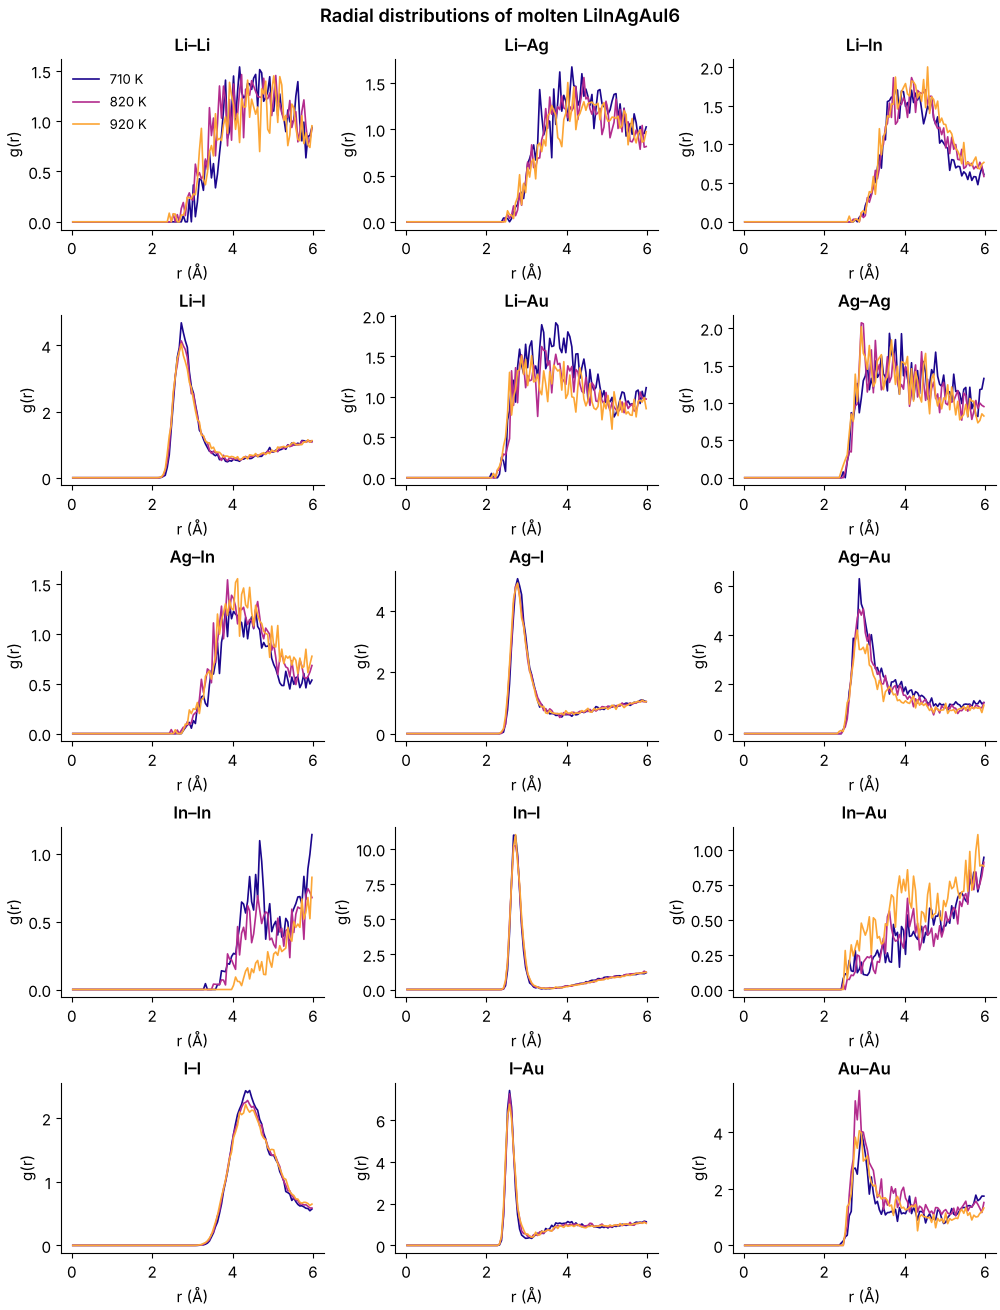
The radial distribution of each pair of elements in molten LiInAgAuI6, at 710, 820 and 920 K.

The number of neighbours is the integral of 4πr²ρ g(r) out to the minimum after the first peak, on the finer steps. A peak under 0.8 doesn't count, and a pair is left out unless g(r), smoothed, then falls to under 1 and under 0.6 of the peak within the range gathered.

| T (K) | Pair | Peak (Å) | Height | Minimum (Å) | Of the second round the first | Of the first round the second |
| --- | --- | --- | --- | --- | --- | --- |
| 710 | Li–Li | 4.67 | 1.5 | 5.85 | 1.71 | 1.71 |
| 710 | Li–In | 3.78 | 1.7 | 5.80 | 1.63 | 1.63 |
| 820 | Li–In | 4.17 | 1.9 | 5.75 | 1.68 | 1.68 |
| 710 | Li–I | 2.73 | 4.7 | 3.90 | 4.17 | 0.69 |
| 820 | Li–I | 2.73 | 4.1 | 4.20 | 4.50 | 0.75 |
| 920 | Li–I | 2.73 | 4.0 | 4.20 | 4.44 | 0.74 |
| 710 | Li–Au | 3.38 | 1.9 | 5.25 | 1.57 | 1.57 |
| 710 | Ag–Ag | 3.62 | 1.9 | 5.80 | 2.06 | 2.06 |
| 920 | Ag–Ag | 2.93 | 2.0 | 5.35 | 1.48 | 1.48 |
| 710 | Ag–In | 3.93 | 1.3 | 5.25 | 0.93 | 0.93 |
| 820 | Ag–In | 3.88 | 1.5 | 5.85 | 1.36 | 1.36 |
| 920 | Ag–In | 4.12 | 1.6 | 5.70 | 1.31 | 1.31 |
| 710 | Ag–I | 2.78 | 5.0 | 3.90 | 4.07 | 0.68 |
| 820 | Ag–I | 2.78 | 4.9 | 3.85 | 3.89 | 0.65 |
| 920 | Ag–I | 2.78 | 4.9 | 3.85 | 3.78 | 0.63 |
| 820 | Ag–Au | 2.98 | 5.1 | 4.80 | 1.62 | 1.62 |
| 920 | Ag–Au | 2.83 | 4.2 | 4.75 | 1.33 | 1.33 |
| 710 | In–In | 4.67 | 1.1 | 5.25 | 0.46 | 0.46 |
| 710 | In–I | 2.68 | 11.0 | 3.50 | 4.02 | 0.67 |
| 820 | In–I | 2.68 | 10.2 | 3.50 | 4.02 | 0.67 |
| 920 | In–I | 2.73 | 11.0 | 3.60 | 4.02 | 0.67 |
| 710 | I–Au | 2.58 | 7.4 | 3.05 | 0.35 | 2.11 |
| 820 | I–Au | 2.58 | 7.2 | 3.15 | 0.37 | 2.20 |
| 920 | I–Au | 2.58 | 6.7 | 3.15 | 0.37 | 2.20 |
| 710 | Au–Au | 2.93 | 4.0 | 5.05 | 1.39 | 1.39 |
| 920 | Au–Au | 2.88 | 4.1 | 4.80 | 1.28 | 1.28 |

## Diffusion

The mean squared displacement of Li, in Å²:

| Time (ps) | 710 K | 820 K | 920 K |
| --- | --- | --- | --- |
| 0.1 | 0.89 | 1.14 | 1.33 |
| 0.2 | 1.54 | 2.02 | 2.47 |
| 0.3 | 2.07 | 2.71 | 3.35 |
| 0.4 | 2.58 | 3.38 | 4.21 |
| 0.7 | 3.79 | 5.08 | 6.51 |
| 1.2 | 5.53 | 7.73 | 10.12 |
| 1.9 | 7.76 | 11.54 | 14.82 |
| 3.1 | 11.59 | 18.03 | 22.81 |
| 5.0 | 17.79 | 27.75 | 34.07 |
| 7.5 | 25.98 | 39.73 | 49.15 |
| 10.0 | 34.84 | 48.85 | 65.22 |
| 12.5 | 43.40 | 59.15 | 80.62 |
| 15.0 | 54.08 | 67.57 | 96.00 |
| 17.5 | 63.60 | 76.93 | 112.10 |
| 20.0 | 73.34 | 84.07 | 126.04 |

The mean squared displacement of Ag, in Å²:

| Time (ps) | 710 K | 820 K | 920 K |
| --- | --- | --- | --- |
| 0.1 | 0.14 | 0.16 | 0.18 |
| 0.2 | 0.42 | 0.50 | 0.56 |
| 0.3 | 0.79 | 0.94 | 1.05 |
| 0.4 | 1.18 | 1.43 | 1.60 |
| 0.7 | 2.28 | 2.82 | 3.20 |
| 1.2 | 3.59 | 4.61 | 5.34 |
| 1.9 | 5.07 | 6.76 | 7.99 |
| 3.1 | 7.33 | 10.26 | 12.41 |
| 5.0 | 10.89 | 15.37 | 18.75 |
| 7.5 | 15.15 | 22.14 | 26.76 |
| 10.0 | 19.85 | 29.42 | 34.90 |
| 12.5 | 24.39 | 36.99 | 42.41 |
| 15.0 | 29.37 | 44.80 | 49.71 |
| 17.5 | 33.68 | 53.46 | 58.99 |
| 20.0 | 36.85 | 63.03 | 66.20 |

The mean squared displacement of In, in Å²:

| Time (ps) | 710 K | 820 K | 920 K |
| --- | --- | --- | --- |
| 0.1 | 0.09 | 0.11 | 0.12 |
| 0.2 | 0.22 | 0.27 | 0.30 |
| 0.3 | 0.40 | 0.47 | 0.52 |
| 0.4 | 0.52 | 0.62 | 0.70 |
| 0.7 | 0.87 | 1.04 | 1.19 |
| 1.2 | 1.37 | 1.68 | 2.02 |
| 1.9 | 1.89 | 2.37 | 3.00 |
| 3.1 | 2.60 | 3.38 | 4.37 |
| 5.0 | 3.60 | 4.81 | 6.49 |
| 7.5 | 4.89 | 6.45 | 9.67 |
| 10.0 | 6.15 | 8.19 | 12.58 |
| 12.5 | 7.47 | 9.89 | 15.58 |
| 15.0 | 8.86 | 11.59 | 18.18 |
| 17.5 | 9.56 | 13.43 | 20.87 |
| 20.0 | 10.43 | 14.98 | 23.25 |

The mean squared displacement of I, in Å²:

| Time (ps) | 710 K | 820 K | 920 K |
| --- | --- | --- | --- |
| 0.1 | 0.11 | 0.13 | 0.15 |
| 0.2 | 0.33 | 0.39 | 0.44 |
| 0.3 | 0.58 | 0.69 | 0.78 |
| 0.4 | 0.80 | 0.96 | 1.10 |
| 0.7 | 1.35 | 1.64 | 1.93 |
| 1.2 | 2.09 | 2.62 | 3.23 |
| 1.9 | 2.86 | 3.71 | 4.80 |
| 3.1 | 3.94 | 5.38 | 7.07 |
| 5.0 | 5.46 | 7.74 | 10.43 |
| 7.5 | 7.24 | 10.54 | 14.86 |
| 10.0 | 9.11 | 13.26 | 19.01 |
| 12.5 | 10.98 | 15.89 | 22.93 |
| 15.0 | 12.72 | 18.48 | 26.42 |
| 17.5 | 14.35 | 20.92 | 29.78 |
| 20.0 | 15.54 | 22.93 | 32.40 |

The mean squared displacement of Au, in Å²:

| Time (ps) | 710 K | 820 K | 920 K |
| --- | --- | --- | --- |
| 0.1 | 0.07 | 0.09 | 0.10 |
| 0.2 | 0.25 | 0.29 | 0.33 |
| 0.3 | 0.47 | 0.55 | 0.63 |
| 0.4 | 0.69 | 0.82 | 0.93 |
| 0.7 | 1.20 | 1.47 | 1.71 |
| 1.2 | 1.78 | 2.30 | 2.84 |
| 1.9 | 2.43 | 3.29 | 4.33 |
| 3.1 | 3.49 | 4.87 | 6.64 |
| 5.0 | 5.12 | 7.47 | 10.03 |
| 7.5 | 7.05 | 11.18 | 14.38 |
| 10.0 | 8.85 | 14.65 | 17.84 |
| 12.5 | 10.53 | 18.10 | 22.15 |
| 15.0 | 12.31 | 20.78 | 26.18 |
| 17.5 | 13.54 | 23.20 | 29.70 |
| 20.0 | 14.64 | 25.43 | 32.68 |

D is a sixth of the slope between a tenth and four tenths of the run, with an error from resampling the atoms. The table has it in 10⁻⁵ cm²/s, which is a tenth of an Å²/ps.

| Element | 710 K | 820 K | 920 K |
| --- | --- | --- | --- |
| Li | 6.22 ± 0.62 | 6.24 ± 0.94 | 10.30 ± 1.47 |
| Ag | 2.96 ± 0.47 | 5.26 ± 0.86 | 5.28 ± 0.62 |
| In | 0.77 ± 0.13 | 1.14 ± 0.18 | 1.86 ± 0.21 |
| I | 1.14 ± 0.07 | 1.70 ± 0.10 | 2.46 ± 0.14 |
| Au | 1.07 ± 0.13 | 2.00 ± 0.24 | 2.55 ± 0.38 |

## Ionic conductivity

If the ions moved independently with their nominal charges, σ would be Σ N q² D / (V kT), which is 16.02 S/cm when q is in e, D in Å²/ps, V in Å³ and kT in eV. At 710 K that is 16.02 × (24 × 1² × 0.6217 + 24 × 1² × 0.2964 + 24 × 3² × 0.0774 + 144 × 1² × 0.1145 + 24 × 1² × 0.1071)/(10830 × 0.0612) = 1.40 S/cm. Ions that are bound in a complex move together and carry less. So the second value uses the growth of the squared total dipole, Σ q r, between 1 and 3 ps, in the place of 6 t Σ N q² D. Its error is from five blocks.

| T (K) | Independent (S/cm) | Dipole's growth over 6 t V (e²/Å ps) | Together (S/cm) |
| --- | --- | --- | --- |
| 710 | 1.40 ± 0.08 | 2.63e-3 ± 3.67e-4 | 0.69 ± 0.10 |
| 820 | 1.66 ± 0.10 | 2.82e-3 ± 1.31e-3 | 0.64 ± 0.30 |
| 920 | 2.09 ± 0.11 | 3.72e-3 ± 8.22e-4 | 0.75 ± 0.17 |

## Viscosity

The viscosity is V/kT times the integral of a shear stress's correlation with itself. Five independent shear stresses were followed, each in two halves of the run, and the error is the standard error of those ten. The table has the integral in mPa s against its upper limit.

| Limit (ps) | 710 K | 820 K | 920 K |
| --- | --- | --- | --- |
| 0.2 | 0.70 ± 0.03 | 0.60 ± 0.04 | 0.55 ± 0.03 |
| 0.4 | 0.94 ± 0.07 | 0.73 ± 0.06 | 0.67 ± 0.04 |
| 0.6 | 1.11 ± 0.10 | 0.84 ± 0.09 | 0.74 ± 0.04 |
| 0.8 | 1.31 ± 0.13 | 0.99 ± 0.12 | 0.81 ± 0.05 |
| 1.0 | 1.41 ± 0.17 | 1.10 ± 0.14 | 0.86 ± 0.08 |
| 1.2 | 1.50 ± 0.22 | 1.21 ± 0.15 | 0.86 ± 0.09 |
| 1.4 | 1.57 ± 0.28 | 1.33 ± 0.18 | 0.82 ± 0.11 |
| 1.6 | 1.63 ± 0.34 | 1.39 ± 0.21 | 0.78 ± 0.13 |
| 1.8 | 1.72 ± 0.40 | 1.45 ± 0.23 | 0.79 ± 0.15 |
| 2.0 | 1.78 ± 0.44 | 1.51 ± 0.25 | 0.81 ± 0.16 |
| 2.2 | 1.83 ± 0.46 | 1.54 ± 0.27 | 0.83 ± 0.17 |
| 2.4 | 1.92 ± 0.48 | 1.63 ± 0.28 | 0.82 ± 0.17 |
| 2.6 | 2.05 ± 0.50 | 1.73 ± 0.30 | 0.83 ± 0.18 |
| 2.8 | 2.13 ± 0.52 | 1.77 ± 0.32 | 0.84 ± 0.19 |
| 3.0 | 2.17 ± 0.56 | 1.77 ± 0.32 | 0.82 ± 0.19 |
| 3.2 | 2.23 ± 0.60 | 1.80 ± 0.33 | 0.84 ± 0.20 |
| 3.4 | 2.27 ± 0.64 | 1.84 ± 0.33 | 0.88 ± 0.21 |
| 3.6 | 2.27 ± 0.68 | 1.87 ± 0.32 | 0.85 ± 0.21 |
| 3.8 | 2.30 ± 0.72 | 1.90 ± 0.32 | 0.78 ± 0.22 |
| 4.0 | 2.30 ± 0.75 | 1.94 ± 0.32 | 0.73 ± 0.23 |

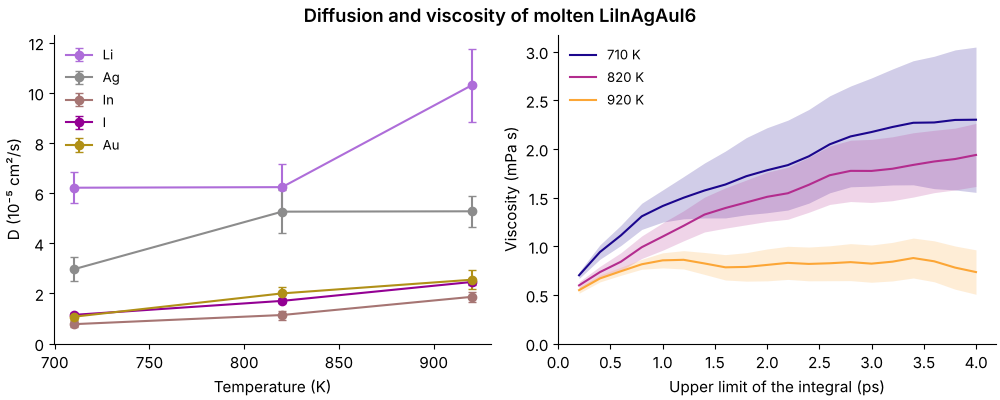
Each element's diffusion coefficient in molten LiInAgAuI6 against temperature (left), and the Green–Kubo integral of its shear stress with its standard error (right). Its noise grows with the limit, so a viscosity is read from the first stretch that rises by under 15%, if there is one, and leaves out any later drift.

Noise grows with the limit, so the value taken is the mean over the first stretch, from 0.6, 1, 1.4 or 2 ps to twice that, in which the integral rises by under 15%. Half that stretch's change is added to its error in quadrature. Failing such a stretch the last is used, and gives only a lower limit if the rise is larger than the error. At 710 K it is 2.11 ± 0.63 mPa s, from 2 to 4 ps. At 820 K it is over 1.75 ± 0.37 mPa s, from 2 to 4 ps. At 920 K it is 0.82 ± 0.12 mPa s, from 1 to 2 ps.
